# Thermal conductivity of the lattice: SrLi2ThO4, polymorph F1

The DFT runs are in VASP (r²SCAN+rVV10).

The nominal charges in SrLi2ThO4 are Sr +2, Li +1, Th +4 and O -2.

The potential here is PET-OMat (pet-omat-s v1.0.0), an open one that learned PBE and covers these elements. It has no spin–orbit coupling, and no bar covers that. Th is given a mass of 232.04, and the heat and damage of radioactive decay are left out.

Phonons carry heat in two ways. Each mode travels as a particle until it is scattered, which gives κ = Σ c·v·v·τ/V from its heat capacity c, group velocity v and lifetime τ. Where branches lie closer together than their widths, heat also passes between them like a wave. That second part, the coherence, comes from the terms of the Green–Kubo formula that join two different branches at one wave vector, each weighted by a Lorentzian of their difference in frequency with the sum of their widths. It is negligible in simple crystals, but its share grows with temperature, and it can dominate in large or soft cells. Both need the modes' widths, and so the cubic part of the energy.

Polymorph F1's values are those of ordering F1-1 (P-1, 16 atoms) alone. It stands for 100% of the weight at 300 K, which is its own and that of any other orderings that weren't calculated and are assigned to it. It is periodic, so disorder among the sites isn't included.

## Polymorph F1

The structure (16 atoms in the primitive cell) is at rest in the potential, and its harmonic constants come from a supercell of 352 atoms.

### How anharmonic it is

Six supercells were drawn at each temperature from the harmonic phonons' own distribution of displacements, with zero-point motion and without modes under 0.3 THz. The measure is the rms of the force that the harmonic constants miss, over the rms of the whole force. Perturbation theory is taken here to be rough where that passes 0.4.

| T (K) | All atoms | Li | O | Sr | Th |
| --- | --- | --- | --- | --- | --- |
| 100 | 0.204 | 0.244 | 0.189 | 0.173 | 0.206 |
| 300 | 0.271 | 0.329 | 0.263 | 0.224 | 0.249 |
| 600 | 0.359 | 0.449 | 0.349 | 0.337 | 0.312 |

### Third-order force constants

Each atom of the primitive cell was moved by ±0.03 Å along each axis, together with each atom within 5.30 Å of it, in a supercell of 128 atoms. That took 25,704 supercells. From the force F on a third atom, Φ = −[F(+,+) − F(+,−) − F(−,+) + F(−,−)]/(4h²), where h is the step. The constants were kept for the 15,526 ordered sets of three atoms, the first in the primitive cell, that all lie within that range of one another. They should not depend on the order of the three, and averaging over the orders changed them by 16.29%. They should also sum to zero over any one atom, since moving the whole crystal costs nothing. The cut-off breaks that rule slightly, and restoring it changed them by 7.04%.

### Widths

A mode decays into two others, or merges with one, at a rate given by the golden rule, and its width is that rate over 2π. The sum runs over a mesh of 448 wave vectors, of which 226 are distinct, with tetrahedra for the conservation of energy. Natural isotopes add a width that doesn't depend on temperature. Widths here are full widths in THz, and a lifetime is τ = 1/(2π × width). These are the optical modes at Γ. The rule fails for a mode that is wider than its frequency, and overstates the isotopes' width in a flat branch. No separate long-range electric term is added to the phonons, so the splitting of longitudinal from transverse optical modes is missing at Γ and rough near it.

| Mode | THz | Width at 100 K | 300 K | 600 K | From isotopes | Lifetime at 300 K (ps) |
| --- | --- | --- | --- | --- | --- | --- |
| 4 | 3.00 | 0.0166 | 0.0860 | 0.1870 | 0.0003 | 1.84 |
| 5 | 3.05 | 0.0156 | 0.0815 | 0.1766 | 0.0004 | 1.94 |
| 6 | 3.21 | 0.0127 | 0.0713 | 0.1573 | 0.0001 | 2.23 |
| 7 | 3.79 | 0.0139 | 0.0777 | 0.1718 | 0.0000 | 2.05 |
| 8 | 3.88 | 0.0192 | 0.0932 | 0.2010 | 0.0004 | 1.70 |
| 9 | 4.19 | 0.0397 | 0.1431 | 0.2960 | 0.0004 | 1.11 |
| 10 | 4.77 | 0.0270 | 0.1029 | 0.2140 | 0.0014 | 1.53 |
| 11 | 4.82 | 0.0285 | 0.1289 | 0.2760 | 0.0015 | 1.22 |
| 12 | 5.22 | 0.0488 | 0.1822 | 0.3805 | 0.0002 | 0.873 |
| 13 | 6.24 | 0.0940 | 0.3690 | 0.7759 | 0.0012 | 0.430 |
| 14 | 6.59 | 0.0788 | 0.3497 | 0.7499 | 0.0007 | 0.454 |
| 15 | 6.93 | 0.0673 | 0.2928 | 0.6227 | 0.0004 | 0.543 |
| 16 | 7.38 | 0.0814 | 0.3139 | 0.6649 | 0.0006 | 0.506 |
| 17 | 7.39 | 0.0861 | 0.3242 | 0.6832 | 0.0005 | 0.490 |
| 18 | 7.61 | 0.0556 | 0.2516 | 0.5437 | 0.0012 | 0.630 |
| 19 | 7.89 | 0.0541 | 0.2528 | 0.5523 | 0.0010 | 0.627 |
| 20 | 8.20 | 0.0725 | 0.3093 | 0.6643 | 0.0010 | 0.513 |
| 21 | 8.56 | 0.0737 | 0.2808 | 0.5922 | 0.0027 | 0.561 |
| 22 | 8.87 | 0.0903 | 0.3482 | 0.7339 | 0.0086 | 0.446 |
| 23 | 8.89 | 0.0602 | 0.2423 | 0.5181 | 0.0030 | 0.649 |
| 24 | 9.37 | 0.1477 | 0.4805 | 0.9866 | 0.0202 | 0.318 |
| 25 | 9.46 | 0.1063 | 0.3492 | 0.7194 | 0.0041 | 0.450 |
| 26 | 9.62 | 0.1264 | 0.4308 | 0.8914 | 0.0248 | 0.349 |
| 27 | 9.76 | 0.1058 | 0.3292 | 0.6716 | 0.0062 | 0.474 |
| 28 | 9.99 | 0.1284 | 0.3904 | 0.7939 | 0.0094 | 0.398 |
| 29 | 10.05 | 0.0819 | 0.2595 | 0.5327 | 0.0263 | 0.557 |
| 30 | 10.39 | 0.1525 | 0.4525 | 0.9144 | 0.0098 | 0.344 |
| 31 | 10.49 | 0.0943 | 0.2917 | 0.5947 | 0.0048 | 0.537 |
| 32 | 11.09 | 0.1172 | 0.3297 | 0.6615 | 0.0477 | 0.422 |
| 33 | 11.48 | 0.1147 | 0.2955 | 0.5849 | 0.0166 | 0.510 |
| 34 | 11.66 | 0.1768 | 0.4655 | 0.9239 | 0.0108 | 0.334 |
| 35 | 11.74 | 0.1696 | 0.4338 | 0.8553 | 0.0444 | 0.333 |
| 36 | 12.23 | 0.1664 | 0.4130 | 0.8112 | 0.0210 | 0.367 |
| 37 | 12.49 | 0.1447 | 0.3386 | 0.6579 | 0.0061 | 0.462 |
| 38 | 12.69 | 0.1643 | 0.3909 | 0.7612 | 0.0155 | 0.392 |
| 39 | 13.31 | 0.2140 | 0.5091 | 0.9914 | 0.0702 | 0.275 |
| 40 | 13.81 | 0.1925 | 0.4275 | 0.8229 | 0.0135 | 0.361 |
| 41 | 14.08 | 0.1448 | 0.3417 | 0.6650 | 0.0498 | 0.407 |
| 42 | 14.27 | 0.1510 | 0.3212 | 0.6140 | 0.0179 | 0.469 |
| 43 | 14.87 | 0.2693 | 0.5860 | 1.1232 | 0.2757 | 0.185 |
| 44 | 15.32 | 0.2650 | 0.5599 | 1.0657 | 0.1025 | 0.240 |
| 45 | 15.46 | 0.1964 | 0.4060 | 0.7713 | 0.0644 | 0.338 |
| 46 | 15.66 | 0.3775 | 0.7026 | 1.3065 | 0.0273 | 0.218 |
| 47 | 16.74 | 0.6625 | 1.1297 | 2.0596 | 0.0051 | 0.140 |
| 48 | 16.95 | 0.3906 | 0.7024 | 1.2941 | 0.0233 | 0.219 |

Over the whole mesh at 300 K, with the branches numbered by frequency and the means weighted by heat capacity:

| Branch | Mean THz | Heat capacity (kJ/(m³ K)) | Mean speed (km/s) | Mean width (THz) | Particle conductivity (mW/(m K)) |
| --- | --- | --- | --- | --- | --- |
| 1 | 1.70 | 63.4 | 2.481 | 0.0397 | 1130.2 |
| 2 | 2.07 | 64.1 | 1.818 | 0.0381 | 684.4 |
| 3 | 2.48 | 63.8 | 1.335 | 0.0476 | 428.5 |
| 4 | 2.81 | 63.7 | 0.783 | 0.0676 | 42.1 |
| 5 | 3.10 | 63.5 | 0.761 | 0.0752 | 35.0 |
| 6 | 3.33 | 63.3 | 0.836 | 0.0764 | 41.7 |
| 7 | 3.65 | 63.0 | 0.794 | 0.0850 | 32.8 |
| 8 | 3.91 | 62.7 | 0.789 | 0.0966 | 26.7 |
| 9 | 4.25 | 62.4 | 0.705 | 0.1207 | 17.7 |
| 10 | 4.60 | 62.0 | 0.704 | 0.1267 | 15.6 |
| 11 | 4.85 | 61.7 | 0.508 | 0.1192 | 8.7 |
| 12 | 5.13 | 61.3 | 0.725 | 0.1639 | 13.2 |
| 13 | 6.37 | 59.5 | 0.568 | 0.3114 | 4.3 |
| 14 | 6.84 | 58.7 | 0.926 | 0.3049 | 10.5 |
| 15 | 7.17 | 58.1 | 0.856 | 0.3023 | 9.8 |
| 16 | 7.53 | 57.5 | 1.002 | 0.2820 | 12.9 |
| 17 | 7.78 | 57.1 | 0.914 | 0.2899 | 11.2 |
| 18 | 8.01 | 56.6 | 0.995 | 0.2846 | 12.8 |
| 19 | 8.21 | 56.2 | 0.967 | 0.2819 | 12.2 |
| 20 | 8.42 | 55.8 | 0.969 | 0.2925 | 12.0 |
| 21 | 8.65 | 55.4 | 0.973 | 0.3098 | 11.3 |
| 22 | 8.90 | 54.9 | 0.983 | 0.3257 | 10.8 |
| 23 | 9.15 | 54.4 | 0.869 | 0.3547 | 7.7 |
| 24 | 9.38 | 53.9 | 0.790 | 0.3438 | 6.6 |
| 25 | 9.55 | 53.6 | 0.656 | 0.3631 | 4.2 |
| 26 | 9.73 | 53.2 | 0.701 | 0.3603 | 4.9 |
| 27 | 9.96 | 52.7 | 0.830 | 0.3659 | 6.5 |
| 28 | 10.23 | 52.1 | 0.764 | 0.3703 | 5.5 |
| 29 | 10.45 | 51.6 | 0.827 | 0.3682 | 6.3 |
| 30 | 10.68 | 51.1 | 0.859 | 0.3726 | 6.7 |
| 31 | 10.91 | 50.6 | 0.874 | 0.4076 | 6.3 |
| 32 | 11.21 | 49.9 | 0.881 | 0.4135 | 6.3 |
| 33 | 11.52 | 49.2 | 0.782 | 0.4339 | 4.8 |
| 34 | 11.77 | 48.6 | 0.895 | 0.4219 | 6.5 |
| 35 | 11.99 | 48.1 | 0.827 | 0.4136 | 5.4 |
| 36 | 12.23 | 47.6 | 0.860 | 0.4228 | 5.7 |
| 37 | 12.52 | 46.9 | 0.915 | 0.3999 | 6.3 |
| 38 | 12.84 | 46.1 | 0.999 | 0.4165 | 7.6 |
| 39 | 13.29 | 45.1 | 1.278 | 0.4762 | 11.6 |
| 40 | 13.62 | 44.3 | 1.189 | 0.4929 | 9.3 |
| 41 | 14.06 | 43.2 | 1.113 | 0.5302 | 6.8 |
| 42 | 14.54 | 42.1 | 1.054 | 0.6791 | 5.3 |
| 43 | 14.84 | 41.3 | 0.887 | 0.7290 | 3.2 |
| 44 | 15.24 | 40.4 | 0.913 | 0.5396 | 4.3 |
| 45 | 15.81 | 39.0 | 1.040 | 0.6751 | 5.2 |
| 46 | 16.43 | 37.6 | 1.529 | 0.7231 | 9.0 |
| 47 | 17.26 | 35.6 | 1.670 | 0.9303 | 9.4 |
| 48 | 17.79 | 34.3 | 1.912 | 0.8987 | 10.4 |

The heat capacity comes to 2.54 MJ/(m³ K), and the last column to 2.76 W/(m K). The mean mode moves at 0.97 km/s and has a width of 0.32 THz, against a mean spacing between branches of 18.78/48 = 0.39 THz. Weighted by the particle conductivity, the median speed is 3.46 km/s, the median lifetime 4.7 ps and the median mean free path 23 nm.

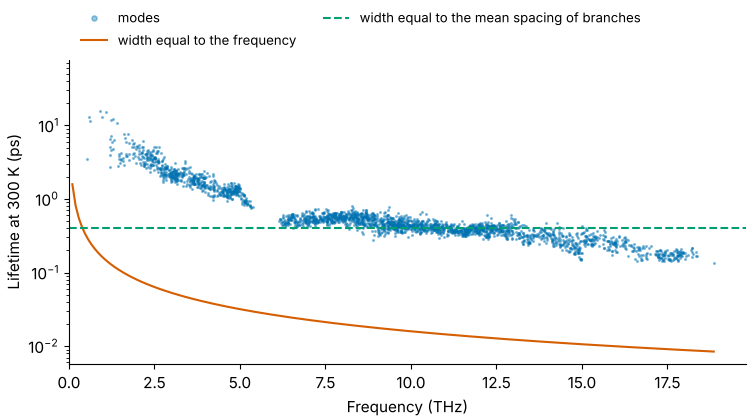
The lifetimes at 300 K of 2,500 modes of F1, picked at random from the mesh's distinct wave vectors. Modes below the dashed line overlap their neighbours, as do some above it where branches crowd. Below the solid line a mode would hardly oscillate, and none of those drawn lies there.

### The conductivity

Conductivities are in W/(m K). x, y and z are the Cartesian axes in which the conventional cell's unit vectors are a = (1.000, 0.000, 0.000), b = (−0.201, 0.980, 0.000), c = (−0.009, −0.090, 0.996).

| T (K) | xx | yy | zz | yz | xz | xy | Mean as particles | Mean between branches | Mean in total | Width ÷ frequency, capped at 100%, mean by heat capacity |
| --- | --- | --- | --- | --- | --- | --- | --- | --- | --- | --- |
| 50 | 67.430 | 35.061 | 25.919 | 2.025 | 2.361 | 4.603 | 42.796 | 0.008 | 42.804 | 0.2% |
| 100 | 18.706 | 10.735 | 8.187 | 0.419 | 0.749 | 1.342 | 12.450 | 0.093 | 12.543 | 0.7% |
| 150 | 9.924 | 6.006 | 4.569 | 0.212 | 0.420 | 0.800 | 6.604 | 0.229 | 6.833 | 1.4% |
| 200 | 6.828 | 4.307 | 3.313 | 0.142 | 0.285 | 0.574 | 4.469 | 0.347 | 4.816 | 2.1% |
| 300 | 4.432 | 2.971 | 2.359 | 0.086 | 0.171 | 0.378 | 2.756 | 0.498 | 3.254 | 3.3% |
| 400 | 3.428 | 2.400 | 1.954 | 0.063 | 0.121 | 0.290 | 2.014 | 0.580 | 2.594 | 4.5% |
| 500 | 2.868 | 2.077 | 1.720 | 0.051 | 0.093 | 0.240 | 1.593 | 0.628 | 2.221 | 5.6% |
| 600 | 2.506 | 1.867 | 1.564 | 0.044 | 0.074 | 0.208 | 1.320 | 0.659 | 1.979 | 6.8% |
| 750 | 2.151 | 1.659 | 1.407 | 0.038 | 0.055 | 0.177 | 1.051 | 0.687 | 1.739 | 8.5% |
| 900 | 1.915 | 1.520 | 1.299 | 0.033 | 0.043 | 0.156 | 0.874 | 0.704 | 1.578 | 10.3% |

At 300 K the principal values are 2.34, 2.88 and 4.54, and the terms between branches give 15% of the mean. From 300 to 600 K the mean goes as T to the power −0.72, where particles with a classical heat capacity would give −1. The value at 50 K hangs on few modes, and is the least sure.

With the heat capacity C, the mean conductivity gives the diffusivity κ/C, which sets how fast a change of temperature spreads, and the effusivity √(κC), which sets how much heat a surface takes up.

| T (K) | κ (W/(m K)) | C (MJ/(m³ K)) | Diffusivity (mm²/s) | Effusivity (W √s/(m² K)) |
| --- | --- | --- | --- | --- |
| 100 | 12.5 | 1.03 | 12.2 | 3590 |
| 300 | 3.25 | 2.54 | 1.28 | 2870 |
| 600 | 1.98 | 2.94 | 0.672 | 2410 |

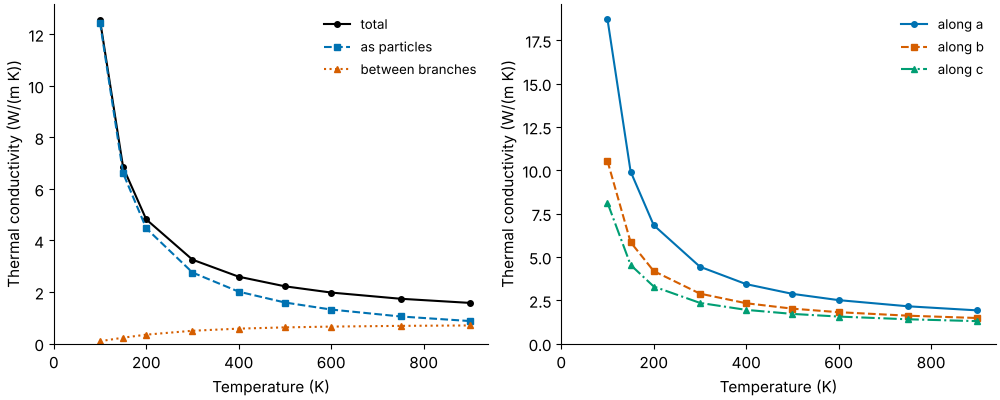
The lattice's thermal conductivity of F1, from the first run (on a mesh, with Lorentzian lines), as the mean over directions with its two parts (left), and in total along the conventional cell's axes (right).

### Which phonons carry it

| Frequency (THz) | Particle conductivity at 300 K (mW/(m K)) |
| --- | --- |
| 0.00 to 0.94 | 770.3 |
| 0.94 to 1.89 | 1034.8 |
| 1.89 to 2.83 | 462.3 |
| 2.83 to 3.77 | 125.7 |
| 3.77 to 4.71 | 60.7 |
| 4.71 to 5.66 | 22.9 |
| 5.66 to 6.60 | 4.5 |
| 6.60 to 7.54 | 27.4 |
| 7.54 to 8.49 | 50.6 |
| 8.49 to 9.43 | 38.4 |
| 9.43 to 10.37 | 24.2 |
| 10.37 to 11.31 | 22.9 |
| 11.31 to 12.26 | 20.8 |
| 12.26 to 13.20 | 19.8 |
| 13.20 to 14.14 | 21.5 |
| 14.14 to 15.09 | 11.9 |
| 15.09 to 16.03 | 9.4 |
| 16.03 to 16.97 | 12.2 |
| 16.97 to 17.91 | 11.4 |
| 17.91 to 18.86 | 4.5 |

| Mean free path up to (nm) | Share of the particle conductivity |
| --- | --- |
| 0.24 | 0.5% |
| 0.48 | 3.7% |
| 0.96 | 9.7% |
| 1.9 | 14.0% |
| 3.9 | 19.0% |
| 7.7 | 24.8% |
| 15 | 38.0% |
| 31 | 59.3% |
| 62 | 80.2% |

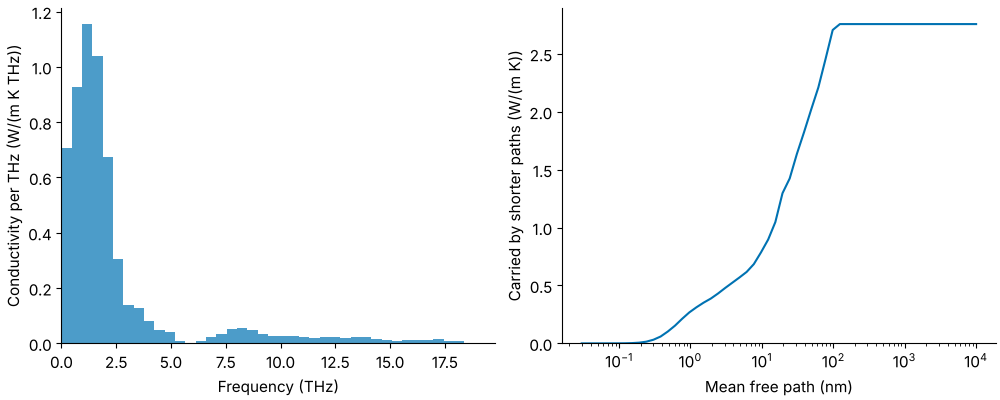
Which phonons of F1 carry the particle part of the conductivity at 300 K, by frequency (left) and accumulated over mean free path (right). Half of it comes from under 1.5 THz, and half from paths shorter than 23 nm.

Walls a distance L apart add a rate of about v/L to each mode. This is the mean conductivity with them, taking the terms between branches as unchanged, beside that of an isotopically pure crystal.

| T (K) | Large crystal | L = 10 nm | L = 30 nm | L = 100 nm | L = 1,000 nm | No isotopes |
| --- | --- | --- | --- | --- | --- | --- |
| 100 | 12.5 | 1.65 | 3.16 | 5.71 | 10.7 | 12.6 |
| 300 | 3.25 | 1.59 | 2.11 | 2.66 | 3.17 | 3.27 |
| 600 | 1.98 | 1.38 | 1.62 | 1.82 | 1.96 | 1.98 |

### Convergence

At 300 K, as means over directions in W/(m K):

| Run | Wave vectors | Range of the constants (Å) | As particles | Between branches | Total |
| --- | --- | --- | --- | --- | --- |
| Main | 448 | 5.30 | 2.756 | 0.498 | 3.254 |
| Coarser mesh | 180 | 5.30 | 2.892 | 0.510 | 3.403 |
| Coarser mesh and shorter range | 180 | 4.36 | 3.217 | 0.505 | 3.722 |

The bar below also uses the test against r²SCAN+rVV10 that was made for the thermal expansion, in which the potential's harmonic forces were 0.97 times DFT's, and its anharmonic ones 1.00 times.

The runs' differences give an error bar on the mean at 300 K. Where the finer mesh gives more, what a mesh misses is taken to go as its spacing. The particle part goes as the harmonic constants to the power 3.5, over the square of the cubic ones, and the coherence roughly as the root of the harmonic ones. Scaling each set to match DFT's forces gives the last two rows.

| Source | Arithmetic | Change (W/(m K)) |
| --- | --- | --- |
| Mesh | 3.403 − 3.254 | 0.149 |
| Range of the constants | 3.722 − 3.403 | 0.319 |
| The potential against DFT, in the particle part | 2.756 × (1.00²/0.97^3.5 − 1) | 0.310 |
| The potential against DFT, in the coherence | 0.498 × (1/√0.97 − 1) | 0.008 |

The root of the sum of their squares is 0.469 W/(m K).

A finite mesh misses the longest sound waves, and relaxation times treat collisions that keep the crystal momentum as if they resisted the flow. Both tend to make the value too low, and leaving out four-phonon scattering and defects makes it too high.

## The polymorph's values

At 300 K the mean is 3.3 ± 0.5 W/(m K). That bar is the mean's alone, and covers the mesh and the range of the third-order constants, and the potential's difference from DFT. It doesn't cover the harmonic supercell's size, four-phonon scattering, the shift of frequencies with temperature or defects, which may matter more.

At 300 K F1 conducts 4.43, 2.88 and 2.35 W/(m K) along its conventional axes a, b and c. Half of its particle part comes from mean free paths under 23 nm, and grains of 30 nm would bring the mean down to 2.11 W/(m K).

As relaxed in the potential, F1 has only the symmetry P1 within the tolerance used, so tensors' entries that DFT's P-1 forbids, and small differences between its equal sites, shouldn't be trusted. This potential isn't exactly invariant under rotation, so that need not be a real distortion. With the force constants interpolated between the supercell's own wave vectors, F1 has imaginary modes down to 0.61i THz, which are left out of any sum that meets them. They may be artefacts of that interpolation. False softness tends to overstate the atoms' thermal motion, and makes other values that hang on the lowest modes less sure. For Li in F1 45% of the rms force isn't harmonic at 600 K, so that element's motion is rough from there. No separate long-range electric term is added to the phonons, so the splitting of longitudinal from transverse optical modes is missing at Γ and rough near it. The values are for a perfect crystal, and assume that the phase survives at each temperature.


